# The electronic properties of each polymorph of CsZnCuF4

The nominal charges in CsZnCuF4 are Cs +1, Zn +2, Cu +1 and F -1. A search with a learned interatomic potential found its low states, of which a few were chosen to stand for the rest. The states were relaxed in DFT (VASP 6.6.1, r²SCAN+rVV10, PAW, a cutoff of 600 eV, no spin-orbit coupling and no U), keeping their symmetry. They were picked by the potential's energies, as the lowest states of the close polymorphs and of some unlike ones, so some low states are left out. The relaxations used a coarser k-mesh than the final energies and bands. A structure is given by its space group, its conventional cell in Å and degrees, and one atom of each site, with its Wyckoff position and fractional coordinates. Wave vectors and meshes refer to the primitive cell that was calculated, which isn't always the one printed. An atom's neighbours are those within 1.2 times the distance of its nearest, with each distance scaled by the two atoms' covalent radii, and any within the sum of those radii.

The states, with their space group (at a looser tolerance than in the listed structures), their energy in meV per atom above the lowest in DFT and in the learned potential, their volume in Å³/atom, and their r²SCAN+rVV10 gap in eV:
S1 (an ordered state), P-1: 0.0, 0.0, 16.09, 1.78 (5.22 in the hybrid)
S2 (an ordered state), P-1: +6.3, +6.2, 16.14, 1.68 (5.18 in the hybrid)
S32 (an ordered state), P1: +11.9, +10.3, 16.22, 1.46 (4.96 in the hybrid)
S41 (an ordered state), Pm: +14.1, +11.8, 16.41, 1.51 (4.82 in the hybrid)
S3 (an ordered state), C2/c: +16.1, +7.4, 15.94, 2.24 (5.78 in the hybrid)
S7 (an ordered state), I212121: +16.2, +7.5, 15.95, 2.24 (5.77 in the hybrid)
S9 (an ordered state), C2: +16.3, +7.7, 15.94, 2.24 (5.77 in the hybrid)
S49 (an ordered state), P-1: +17.2, +13.3, 16.30, 1.26 (4.79 in the hybrid)
S4 (an ordered state), P-1: +17.7, +7.4, 16.44, 2.05 (5.49 in the hybrid)
S10 (an ordered state), P1: +18.3, +7.7, 16.57, 2.01 (5.45 in the hybrid)
S5 (an ordered state), C2/m: +19.2, +7.5, 16.89, 2.07 (5.43 in the hybrid)
S168 (an ordered state), C2/m: +21.0, +25.8, 16.29, 1.76 (5.41 in the hybrid)
S61 (an ordered state), P21: +25.3, +15.1, 16.70, 1.64 (5.00 in the hybrid)
S102 (an ordered state), P1: +26.9, +21.3, 16.66, 1.03 (4.54 in the hybrid)
S131 (an ordered state), P2/m: +43.1, +23.7, 16.75, 2.20 (5.64 in the hybrid)
The hybrid's share of exact exchange is 1/ε∞. For S3, S131, S168, S41, S61, S102, S2, S32, S49, S4, S5, S7, S9 and S10 it was taken from another low structure's ε∞. Any other ordering takes its framework's.

The polymorphs in DFT, with the static energy of the lowest state calculated for each, in meV per atom above the lowest of all and then against the competing mixture:
S1: 0.0, +84.9
S2: +6.3, +91.2
S32: +11.9, +96.8
S41: +14.1, +99.0
S3: +16.1, +101.0
S7: +16.2, +101.1
S9: +16.3, +101.2
S49: +17.2, +102.1
S4: +17.7, +102.6
S10: +18.3, +103.2
S5: +19.2, +104.1
S168: +21.0, +105.9
S61: +25.3, +110.2
S102: +26.9, +111.8
S131: +43.1, +128.0
Of the potential's leading polymorphs, S37 has no DFT result.
In static DFT CsZnCuF4 lies 84.9 meV/atom above ZnF2, Cu, CsZnF3 and CsCu2F5, which are DFT's lowest mixture of the solids that the potential put in a mixture at any temperature. With the potential's free energies shifted by DFT, the lowest polymorph with DFT and its free energy above the products in meV per atom are S1 at +82.5 at 100 K, S1 at +77.1 at 300 K, S1 at +73.1 at 450 K, S1 at +69.0 at 600 K and S1 at +61.0 at 900 K. On that basis, at 100, 300, 450, 600 and 900 K CsZnCuF4 is unstable, and would split into CsCu2F5, CsZnF3, Cu and ZnF2.

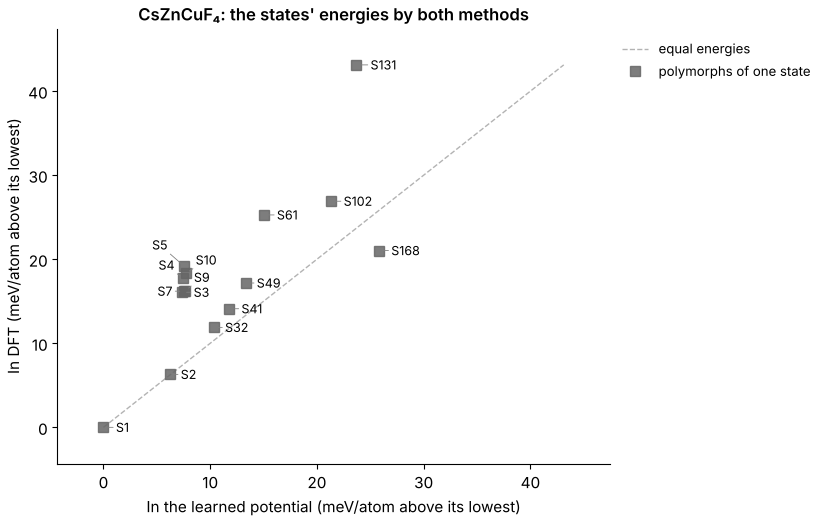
The static energies of the 15 states relaxed in r²SCAN+rVV10 against the learned potential's, by polymorph. Both put S1 lowest. After a common shift the two differ by 5.8 meV/atom, as a root mean square.

## Each polymorph's properties

The polymorphs' properties are for static structures, with no thermal expansion and no shift of the gap by vibrations.

Polymorph S1, which is taken as one ordered structure:
volume: 16.09 Å³/atom
r²SCAN+rVV10 gap: 1.777 eV
r²SCAN+rVV10 direct gap: 1.777 eV
gap in the hybrid: 5.219 eV
mean inverse hole mass: 0.16 per electron mass
mean inverse electron mass: 1.00 per electron mass
framework's ε∞: 2.78

Polymorph S2, which is taken as one ordered structure:
volume: 16.14 Å³/atom
r²SCAN+rVV10 gap: 1.675 eV
r²SCAN+rVV10 direct gap: 1.675 eV
gap in the hybrid: 5.181 eV
mean inverse hole mass: 0.05 per electron mass
mean inverse electron mass: 0.93 per electron mass

Polymorph S32, which is taken as one ordered structure:
volume: 16.22 Å³/atom
r²SCAN+rVV10 gap: 1.465 eV
r²SCAN+rVV10 direct gap: 1.544 eV
gap in the hybrid: 4.955 eV
mean inverse hole mass: 0.12 per electron mass
mean inverse electron mass: 0.87 per electron mass

Polymorph S41, which is taken as one ordered structure:
volume: 16.41 Å³/atom
r²SCAN+rVV10 gap: 1.515 eV
r²SCAN+rVV10 direct gap: 1.536 eV
gap in the hybrid: 4.822 eV
mean inverse hole mass: 0.11 per electron mass
mean inverse electron mass: 1.11 per electron mass

Polymorph S3, which is taken as one ordered structure:
volume: 15.94 Å³/atom
r²SCAN+rVV10 gap: 2.244 eV
r²SCAN+rVV10 direct gap: 2.244 eV
gap in the hybrid: 5.778 eV
mean inverse hole mass: 0.18 per electron mass
mean inverse electron mass: 1.38 per electron mass

Polymorph S7, which is taken as one ordered structure:
volume: 15.95 Å³/atom
r²SCAN+rVV10 gap: 2.239 eV
r²SCAN+rVV10 direct gap: 2.239 eV
gap in the hybrid: 5.773 eV
mean inverse hole mass: 0.17 per electron mass
mean inverse electron mass: 1.38 per electron mass

Polymorph S9, which is taken as one ordered structure:
volume: 15.94 Å³/atom
r²SCAN+rVV10 gap: 2.239 eV
r²SCAN+rVV10 direct gap: 2.239 eV
gap in the hybrid: 5.774 eV
mean inverse hole mass: 0.18 per electron mass
mean inverse electron mass: 1.39 per electron mass

Polymorph S49, which is taken as one ordered structure:
volume: 16.30 Å³/atom
r²SCAN+rVV10 gap: 1.255 eV
r²SCAN+rVV10 direct gap: 1.255 eV
gap in the hybrid: 4.792 eV
mean inverse hole mass: 0.06 per electron mass
mean inverse electron mass: 0.90 per electron mass

Polymorph S4, which is taken as one ordered structure:
volume: 16.44 Å³/atom
r²SCAN+rVV10 gap: 2.055 eV
r²SCAN+rVV10 direct gap: 2.055 eV
gap in the hybrid: 5.495 eV
mean inverse hole mass: 0.17 per electron mass
mean inverse electron mass: 1.20 per electron mass

Polymorph S10, which is taken as one ordered structure:
volume: 16.57 Å³/atom
r²SCAN+rVV10 gap: 2.010 eV
r²SCAN+rVV10 direct gap: 2.010 eV
gap in the hybrid: 5.453 eV
mean inverse hole mass: 0.17 per electron mass
mean inverse electron mass: 1.15 per electron mass

Polymorph S5, which is taken as one ordered structure:
volume: 16.89 Å³/atom
r²SCAN+rVV10 gap: 2.068 eV
r²SCAN+rVV10 direct gap: 2.167 eV
gap in the hybrid: 5.434 eV
mean inverse hole mass: 0.39 per electron mass
mean inverse electron mass: 1.38 per electron mass

Polymorph S168, which is taken as one ordered structure:
volume: 16.29 Å³/atom
r²SCAN+rVV10 gap: 1.764 eV
r²SCAN+rVV10 direct gap: 1.806 eV
gap in the hybrid: 5.415 eV
mean inverse hole mass: 0.13 per electron mass
mean inverse electron mass: 1.43 per electron mass

Polymorph S61, which is taken as one ordered structure:
volume: 16.70 Å³/atom
r²SCAN+rVV10 gap: 1.641 eV
r²SCAN+rVV10 direct gap: 1.655 eV
gap in the hybrid: 5.004 eV
mean inverse hole mass: 0.16 per electron mass
mean inverse electron mass: 1.20 per electron mass

Polymorph S102, which is taken as one ordered structure:
volume: 16.66 Å³/atom
r²SCAN+rVV10 gap: 1.029 eV
r²SCAN+rVV10 direct gap: 1.040 eV
gap in the hybrid: 4.537 eV
mean inverse hole mass: 0.02 per electron mass
mean inverse electron mass: 1.09 per electron mass

Polymorph S131, which is taken as one ordered structure:
volume: 16.75 Å³/atom
r²SCAN+rVV10 gap: 2.201 eV
r²SCAN+rVV10 direct gap: 2.464 eV
gap in the hybrid: 5.641 eV
mean inverse hole mass: 0.33 per electron mass
mean inverse electron mass: 1.31 per electron mass

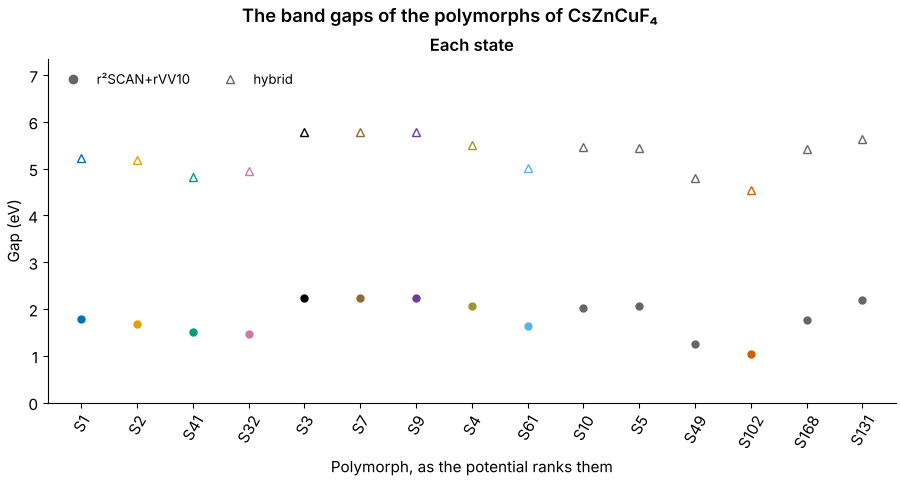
The gaps of each polymorph's states that have DFT, with the hybrid's as triangles; in r²SCAN+rVV10 S1 has 1.78 eV.

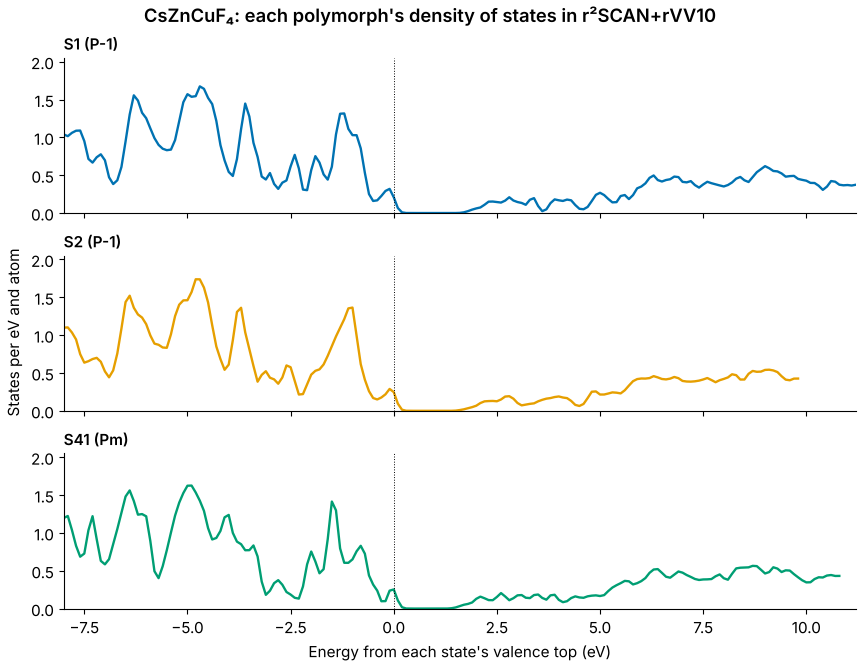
The density of states of S1, S2 and S41, the lowest 3 polymorphs in the potential at 300 K that have DFT. Each state's valence top is put at 0, and each is smeared by 0.1 eV.
